# Field gradients at the nuclei: K2Ti3Al4SN8, polymorph F3

The nominal charges in K2Ti3Al4SN8 are K +1, Ti +4, Al +3, S -2 and N -3.

A nucleus with a spin above 1/2 isn't spherical, so its energy depends on its direction in the gradient of the electric field at its site. That gradient is a traceless tensor, zero at a cubic site, and comes mostly from the atom's own p and d electrons close to the nucleus. It is therefore a sensitive mark of how a site is bonded. Its principal values are ordered so that |Vxx| ≤ |Vyy| ≤ |Vzz|, and it is described by Vzz and the asymmetry η = |Vxx − Vyy|/|Vzz|. The sign of Vzz means little where η is near 1.

VASP finds the tensor from the all-electron density that the PAW method rebuilds inside each atom. The structures are held as they were relaxed in r²SCAN+rVV10, and the dispersion term, which hardly touches the density, is left out here. Each run is made in r²SCAN and again in LAK, a meta-GGA of another design, and the difference is the error bar. Each functional has its own zero of total energy, so the two energies can't be compared. The bar shows how far a value hangs on the functional, and leaves out the error of the structure, vibrations and spin–orbit coupling. Like atoms' values are averaged. A gradient under 0.005×10²¹ V/m² is within the numerical noise, and gets no η or coupling.

The coupling C_Q = eQVzz/h sets the levels of H = h C_Q [3Iz² − I(I + 1) + η(Ix² − Iy²)]/(4I(2I − 1)), whose transitions in no magnetic field are the lines of quadrupole resonance. Nuclear constants, which are inputs: ¹⁴N, spin 1, Q = 20.44 mb; ²⁷Al, spin 5/2, Q = 146.6 mb; ³³S, spin 3/2, Q = -69.4 mb; ³⁹K, spin 3/2, Q = 60.3 mb; ⁴⁹Ti, spin 7/2, Q = 247 mb.

Orderings of polymorph F3: F3-1, P1, 36 atoms, standing for orderings with 76% of the polymorph's weight at 300 K; F3-4, P1, 36 atoms, standing for orderings with 24% of the polymorph's weight at 300 K. Taken as metals: K2Ti3Al4SN8, TiN. Within 0.1 Å F3-1 has the symmetry Cm, so small splittings between sites which that makes alike may be left over from the relaxation. Within 0.1 Å F3-4 has the symmetry Cm, so small splittings between sites which that makes alike may be left over from the relaxation.

For reference, AlN, TiN, K2S and N2 are relaxed in the same way and put through the same calculation. They made up the lowest mixture of competing phases at 0 K in the learned potential of the structure search. DFT may favour another mixture, so a sample that split could hold other phases, with other spectra.

## K2Ti3Al4SN8, polymorph F3, ordering F3-1

Within 0.02 Å its space group is P1, and its cell of 36 atoms has these vectors in Å, which fix x, y and z: a₁ = (3.1402, -0.0002, 0.0000); a₂ = (-0.0057, 5.2674, -0.0019); a₃ = (-1.5558, -0.6424, 29.9421). Each atom's number in VASP's tables for this cell (a supercell has its own), its site and its fractional coordinates are:

```
  1 N1    0.70921 0.43454 0.38705
  2 N2    0.17309 0.26195 0.31331
  3 N3    0.63250 0.09088 0.23932
  4 N4    0.09051 0.23809 0.15597
  5 N5    0.54863 0.06744 0.07242
  6 N6    0.00779 0.21791 0.98951
  7 N7    0.46657 0.04704 0.90725
  8 N8    0.83639 0.95038 0.64597
  9 N9    0.20979 0.93031 0.38800
 10 N10   0.67291 0.76359 0.31291
 11 N11   0.13210 0.58951 0.23920
 12 N12   0.59050 0.73826 0.15604
 13 N13   0.04868 0.56805 0.07250
 14 N14   0.50755 0.71659 0.98897
 15 N15   0.96472 0.53463 0.90322
 16 N16   0.33625 0.44606 0.64550
 17 Al1   0.60071 0.07808 0.17688
 18 Al2   0.05925 0.23250 0.09337
 19 Al3   0.51757 0.05897 0.00969
 20 Al4   0.97634 0.20508 0.92642
 21 Al5   0.84624 0.29216 0.66618
 22 Al6   0.10059 0.57786 0.17677
 23 Al7   0.55931 0.73342 0.09348
 24 Al8   0.01777 0.55533 0.01000
 25 S1    0.88448 0.30069 0.74312
 26 S2    0.28767 0.77094 0.54699
 27 K1    0.79447 0.27172 0.56060
 28 K2    0.42710 0.31782 0.82831
 29 K3    0.74430 0.76516 0.45836
 30 K4    0.37717 0.79847 0.72820
 31 Ti1   0.69571 0.09098 0.36049
 32 Ti2   0.63792 0.44122 0.27155
 33 Ti3   0.19521 0.58707 0.35884
 34 Ti4   0.13738 0.94187 0.27236
 35 Ti5   0.47454 0.70954 0.92268
 36 Ti6   0.32539 0.77882 0.62403
```

| Site | Atoms in the cell | Neighbours (within 1.2 times either atom's nearest, as they are or scaled by covalent radii, with no atom but hydrogen between; a cation among anions lists only those) |
| --- | --- | --- |
| N1 | 1 | 3 Ti at 1.96 Å; 1 K at 2.73 Å |
| N2 | 1 | 6 Ti at 2.06–2.31 Å |
| N3 | 1 | 1 Al at 1.87 Å; 3 Ti at 2.00–2.06 Å |
| N4 | 1 | 4 Al at 1.87–1.90 Å |
| N5 | 1 | 4 Al at 1.88–1.90 Å |
| N6 | 1 | 4 Al at 1.87–1.89 Å |
| N7 | 1 | 1 Ti at 1.85 Å; 2 Al at 1.86 Å; 1 K at 2.79 Å |
| N8 | 1 | 1 Al at 1.89 Å; 2 Ti at 1.92 Å; 3 K at 3.04–3.10 Å |
| N9 | 1 | 3 Ti at 1.97–1.99 Å; 2 K at 2.78 Å |
| N10 | 1 | 6 Ti at 2.08–2.30 Å |
| N11 | 1 | 1 Al at 1.87 Å; 3 Ti at 1.99–2.09 Å |
| N12 | 1 | 4 Al at 1.87–1.89 Å |
| N13 | 1 | 4 Al at 1.87–1.90 Å |
| N14 | 1 | 3 Al at 1.89–1.90 Å; 1 Ti at 1.98 Å |
| N15 | 1 | 1 Al at 1.88 Å; 2 Ti at 1.90 Å; 2 K at 2.95 Å |
| N16 | 1 | 2 Al at 1.88 Å; 1 Ti at 1.88 Å; 3 K at 3.06–3.11 Å |
| Al1 | 1 | 4 N at 1.87–1.90 Å |
| Al2 | 1 | 4 N at 1.87–1.90 Å |
| Al3 | 1 | 4 N at 1.88–1.89 Å |
| Al4 | 1 | 4 N at 1.86–1.89 Å |
| Al5 | 1 | 3 N at 1.88–1.89 Å; 1 S at 2.30 Å |
| Al6 | 1 | 4 N at 1.87–1.89 Å |
| Al7 | 1 | 4 N at 1.87–1.90 Å |
| Al8 | 1 | 4 N at 1.87–1.90 Å |
| S1 | 1 | 1 Al at 2.30 Å; 6 K at 2.99–3.10 Å |
| S2 | 1 | 1 Ti at 2.31 Å; 6 K at 3.08–3.10 Å |
| K1 | 1 | 4 S at 3.09–3.10 Å; 3 N at 3.10–3.11 Å |
| K2 | 1 | 3 N at 2.79–2.95 Å; 2 S at 2.99 Å |
| K3 | 1 | 3 N at 2.73–2.78 Å; 2 S at 3.08 Å |
| K4 | 1 | 3 N at 3.04–3.06 Å; 4 S at 3.10–3.10 Å |
| Ti1 | 1 | 6 N at 1.96–2.31 Å |
| Ti2 | 1 | 6 N at 1.99–2.26 Å |
| Ti3 | 1 | 6 N at 1.96–2.30 Å |
| Ti4 | 1 | 6 N at 2.00–2.24 Å |
| Ti5 | 1 | 4 N at 1.85–1.98 Å |
| Ti6 | 1 | 3 N at 1.88–1.92 Å; 1 S at 2.31 Å |

The main run is in r²SCAN, on a 13×8×2 mesh of k-points. Its settings, its last cycles and its gradients are:

```
ENCUT = 600
LASPH = True
EDIFF = 1.08e-05
ISMEAR = 0
SIGMA = 0.1
METAGGA = R2SCAN
LEFG = True

       N       E                     dE             d eps       ncg     rms          rms(c)
DAV:   4    -0.395449237529E+03    0.29001E-05   -0.33349E-06 30120   0.265E-02    0.377E-02
DAV:   5    -0.395449217540E+03    0.19989E-04   -0.16553E-05 30060   0.359E-02    0.915E-03
DAV:   6    -0.395449216348E+03    0.11919E-05   -0.63695E-06 25485   0.362E-02
   1 F= -.39544922E+03 E0= -.39544263E+03  d E =-.131673E-01

Electric field gradients (V/A^2)
---------------------------------------------------------------------
 ion       V_xx      V_yy      V_zz      V_xy      V_xz      V_yz
---------------------------------------------------------------------
   1     -10.389   -10.355    20.745    -0.209     0.235     1.003
   2      14.254     1.401   -15.655    -0.584     0.068    -7.610
   3      -1.711     1.075     0.636     2.073    -1.278     0.289
   4       2.766    -4.073     1.307    -0.197    -0.024     0.274
   5       2.509    -3.720     1.211    -0.138     0.018     0.489
   6       2.892    -2.276    -0.616    -0.136    -0.001    -0.609
   7       8.237   -13.418     5.181    -0.006    -0.029     7.181
   8     -13.548     1.023    12.525    -0.074    -0.028    -4.582
   9      -8.338    -9.517    17.855    -0.296     0.252     0.279
  10      12.604     3.314   -15.919    -0.731     0.348    -2.990
  11      -2.748     1.939     0.809     1.947    -1.220     0.206
  12       2.818    -4.012     1.194    -0.190    -0.036     0.588
  13       3.182    -4.438     1.255    -0.138     0.012    -0.766
  14       6.334    -4.509    -1.824    -0.133     0.016    -0.180
  15     -17.419     0.979    16.441    -0.070     0.005    -2.409
  16       4.003   -11.015     7.011    -0.044    -0.049     7.247
  17      -1.916    -0.713     2.629     0.023    -0.073    -2.411
  18       0.834     3.130    -3.964     0.027    -0.084     1.726
  19      -3.585     5.754    -2.169     0.023     0.065     0.471
  20      -8.207     6.776     1.431     0.011    -0.039     1.720
  21     -15.166    -1.742    16.908     0.041     0.028    -0.005
  22      -2.081    -0.898     2.979     0.037    -0.049    -2.199
  23       1.878     2.418    -4.296     0.029    -0.079     2.600
  24       6.229    -0.653    -5.576     0.018     0.078    -5.173
  25     -44.878    -7.483    52.362    -0.147     0.084    -1.347
  26     -43.418    12.805    30.613    -0.174    -0.009    -3.633
  27      23.956   -48.035    24.079    -0.167    -0.044     0.333
  28      33.340    27.812   -61.152     0.030     0.003     2.309
  29      29.434    24.771   -54.205     0.041    -0.011    -0.333
  30      23.566   -48.445    24.879    -0.148     0.029    -1.056
  31     -14.965   -28.295    43.259    -0.450     0.621   -14.809
  32      -4.271   -14.686    18.957    -0.459     1.304   -20.217
  33     -16.174   -20.828    37.002    -0.300     0.553   -18.128
  34      -2.507   -12.671    15.178    -0.805     1.200   -17.283
  35      -3.527   -20.680    24.207     0.283    -0.128    -8.804
  36      -4.916    -7.680    12.596     0.199    -0.079    11.056
```

For an error bar it is repeated in LAK, on a 13×8×2 mesh of k-points. Its settings, its last cycles and its gradients are:

```
ENCUT = 600
LASPH = True
EDIFF = 1.08e-05
ISMEAR = 0
SIGMA = 0.1
METAGGA = LAK
LEFG = True

       N       E                     dE             d eps       ncg     rms          rms(c)
DAV:  51    -0.234040531856E+03    0.34978E-03   -0.83505E-04 54928   0.239E-01    0.772E-02
DAV:  52    -0.234040537256E+03   -0.54005E-05   -0.43213E-04 47560   0.987E-02    0.614E-02
DAV:  53    -0.234040536810E+03    0.44565E-06   -0.23474E-05 30560   0.403E-02
   1 F= -.23404054E+03 E0= -.23403408E+03  d E =-.129178E-01

Electric field gradients (V/A^2)
---------------------------------------------------------------------
 ion       V_xx      V_yy      V_zz      V_xy      V_xz      V_yz
---------------------------------------------------------------------
   1      -9.953   -10.520    20.473    -0.192     0.220     0.380
   2      13.656     1.790   -15.445    -0.430     0.021    -6.971
   3      -1.789     0.242     1.547     1.818    -1.084     0.309
   4       2.905    -3.953     1.048    -0.192    -0.013     0.309
   5       2.622    -3.750     1.127    -0.137     0.025     0.341
   6       2.985    -2.356    -0.629    -0.137    -0.008    -0.491
   7       7.902   -12.137     4.235    -0.017    -0.023     7.113
   8     -11.605     1.120    10.485    -0.071    -0.031    -3.040
   9      -8.061    -9.468    17.528    -0.267     0.227     1.006
  10      12.264     3.551   -15.815    -0.571     0.288    -2.702
  11      -2.582     0.943     1.639     1.699    -1.040     0.153
  12       2.943    -3.897     0.953    -0.186    -0.025     0.572
  13       3.164    -4.341     1.177    -0.137     0.018    -0.721
  14       6.386    -4.271    -2.115    -0.134     0.008    -0.034
  15     -16.236     0.774    15.461    -0.069     0.012    -2.845
  16       4.109    -9.262     5.153    -0.050    -0.047     5.647
  17      -1.951    -0.736     2.687     0.026    -0.082    -2.443
  18       0.799     3.122    -3.920     0.029    -0.084     1.745
  19      -3.594     5.707    -2.113     0.024     0.065     0.417
  20      -8.347     6.612     1.735     0.008    -0.041     1.646
  21     -15.122    -1.627    16.749     0.040     0.029     0.059
  22      -2.115    -0.922     3.037     0.039    -0.058    -2.233
  23       1.844     2.405    -4.249     0.030    -0.080     2.609
  24       6.155    -0.599    -5.555     0.018     0.079    -5.123
  25     -54.518    -2.885    57.403    -0.153     0.087    -1.481
  26     -53.949    18.400    35.549    -0.164    -0.022    -3.027
  27      23.894   -47.797    23.903    -0.176    -0.040     0.396
  28      33.512    27.050   -60.562     0.029     0.002     2.472
  29      29.477    24.284   -53.761     0.043    -0.024    -0.349
  30      23.436   -48.294    24.859    -0.157     0.032    -1.069
  31     -15.329   -28.792    44.121    -0.415     0.603   -15.224
  32      -4.898   -15.999    20.898    -0.778     1.721   -20.762
  33     -16.286   -21.662    37.947    -0.274     0.551   -18.855
  34      -3.263   -14.038    17.300    -1.139     1.628   -17.720
  35      -3.663   -18.845    22.507     0.290    -0.122    -9.193
  36      -4.185    -6.467    10.651     0.201    -0.080    10.610
```

At Ti1, atom 31 of the table, the tensor's principal values are -14.97, -31.25 and 46.21 V/Å². As 1 V/Å² is 10²⁰ V/m², Vzz = 4.621×10²¹ V/m², and η = |-1.497 − (-3.125)|/4.621 = 0.35. Its coupling is C_Q = eQVzz/h = 0.02418 × (247) × (4.621) = 27.599 MHz.

| Site | Atoms | Vzz (10²¹ V/m²) | η |
| --- | --- | --- | --- |
| N1 | 1 | +2.078 ± 0.030 | 0.02 ± 0.01 |
| N2 | 1 | -1.856 ± 0.065 | 0.54 ± 0.01 |
| N3 | 1 | -0.323 ± 0.012 | 0.41 ± 0.17 |
| N4 | 1 | -0.409 ± 0.012 | 0.35 ± 0.11 |
| N5 | 1 | -0.377 ± 0.001 | 0.33 ± 0.06 |
| N6 | 1 | +0.290 ± 0.009 | 0.71 ± 0.05 |
| N7 | 1 | -1.587 ± 0.107 | 0.04 ± 0.03 |
| N8 | 1 | +1.413 ± 0.252 | 0.92 ± 0.04 |
| N9 | 1 | +1.786 ± 0.029 | 0.07 ± 0.01 |
| N10 | 1 | -1.638 ± 0.019 | 0.55 ± 0.03 |
| N11 | 1 | -0.378 ± 0.030 | 0.42 ± 0.26 |
| N12 | 1 | -0.408 ± 0.011 | 0.38 ± 0.10 |
| N13 | 1 | -0.454 ± 0.011 | 0.40 ± 0.03 |
| N14 | 1 | +0.634 ± 0.005 | 0.43 ± 0.09 |
| N15 | 1 | -1.742 ± 0.118 | 0.93 ± 0.04 |
| N16 | 1 | -1.357 ± 0.236 | 0.41 ± 0.14 |
| Al1 | 1 | +0.389 ± 0.007 | 0.02 ± <0.01 |
| Al2 | 1 | -0.436 ± 0.003 | 0.62 ± 0.01 |
| Al3 | 1 | +0.578 ± 0.005 | 0.24 ± 0.01 |
| Al4 | 1 | -0.821 ± 0.014 | 0.77 ± 0.07 |
| Al5 | 1 | +1.691 ± 0.016 | 0.79 ± 0.01 |
| Al6 | 1 | +0.397 ± 0.007 | 0.05 ± <0.01 |
| Al7 | 1 | -0.519 ± 0.004 | 0.28 ± 0.01 |
| Al8 | 1 | -0.884 ± 0.008 | 0.41 ± <0.01 |
| S1 | 1 | +5.239 ± 0.505 | 0.71 ± 0.19 |
| S2 | 1 | -4.342 ± 1.053 | 0.44 ± 0.11 |
| K1 | 1 | -4.804 ± 0.024 | 0.00 ± <0.01 |
| K2 | 1 | -6.121 ± 0.058 | 0.09 ± 0.02 |
| K3 | 1 | -5.421 ± 0.044 | 0.09 ± 0.01 |
| K4 | 1 | -4.846 ± 0.015 | 0.03 ± <0.01 |
| Ti1 | 1 | +4.621 ± 0.097 | 0.35 ± <0.01 |
| Ti2 | 1 | +2.849 ± 0.183 | 0.70 ± 0.03 |
| Ti3 | 1 | +4.222 ± 0.120 | 0.23 ± 0.02 |
| Ti4 | 1 | +2.353 ± 0.189 | 0.78 ± 0.05 |
| Ti5 | 1 | +2.587 ± 0.141 | 0.73 ± 0.03 |
| Ti6 | 1 | +1.746 ± 0.173 | 0.44 ± 0.03 |

| Site | Nucleus | C_Q (MHz) | Lines with no applied or hyperfine field (MHz) |
| --- | --- | --- | --- |
| N1 | ¹⁴N | +1.03 ± 0.01 | 0.76, 0.78 |
| N2 | ¹⁴N | -0.917 ± 0.032 | 0.564, 0.812 |
| N3 | ¹⁴N | -0.160 ± 0.006 | 0.104, 0.136 |
| N4 | ¹⁴N | -0.202 ± 0.006 | 0.134, 0.170 |
| N5 | ¹⁴N | -0.186 ± <0.001 | 0.124, 0.155 |
| N6 | ¹⁴N | +0.143 ± 0.005 | 0.082, 0.133 |
| N7 | ¹⁴N | -0.784 ± 0.053 | 0.581, 0.596 |
| N8 | ¹⁴N | +0.698 ± 0.125 | 0.363, 0.684 |
| N9 | ¹⁴N | +0.883 ± 0.014 | 0.646, 0.678 |
| N10 | ¹⁴N | -0.809 ± 0.009 | 0.496, 0.718 |
| N11 | ¹⁴N | -0.187 ± 0.015 | 0.121, 0.159 |
| N12 | ¹⁴N | -0.202 ± 0.006 | 0.132, 0.171 |
| N13 | ¹⁴N | -0.224 ± 0.005 | 0.146, 0.191 |
| N14 | ¹⁴N | +0.313 ± 0.003 | 0.201, 0.268 |
| N15 | ¹⁴N | -0.861 ± 0.058 | 0.446, 0.846 |
| N16 | ¹⁴N | -0.671 ± 0.116 | 0.434, 0.572 |
| Al1 | ²⁷Al | +1.38 ± 0.02 | 0.21, 0.41 |
| Al2 | ²⁷Al | -1.55 ± 0.01 | 0.31, 0.44 |
| Al3 | ²⁷Al | +2.05 ± 0.02 | 0.33, 0.61 |
| Al4 | ²⁷Al | -2.91 ± 0.05 | 0.66, 0.80 |
| Al5 | ²⁷Al | +5.99 ± 0.06 | 1.38, 1.64 |
| Al6 | ²⁷Al | +1.41 ± 0.02 | 0.21, 0.42 |
| Al7 | ²⁷Al | -1.84 ± 0.01 | 0.30, 0.54 |
| Al8 | ²⁷Al | -3.13 ± 0.03 | 0.55, 0.91 |
| S1 | ³³S | -8.79 ± 0.85 | 4.75 |
| S2 | ³³S | +7.29 ± 1.77 | 3.76 |
| K1 | ³⁹K | -7.00 ± 0.03 | 3.50 |
| K2 | ³⁹K | -8.92 ± 0.08 | 4.47 |
| K3 | ³⁹K | -7.90 ± 0.06 | 3.96 |
| K4 | ³⁹K | -7.07 ± 0.02 | 3.53 |
| Ti1 | ⁴⁹Ti | +27.60 ± 0.58 | 2.70, 3.75, 5.84 |
| Ti2 | ⁴⁹Ti | +17.02 ± 1.09 | 2.50, 2.21, 3.46 |
| Ti3 | ⁴⁹Ti | +25.22 ± 0.71 | 2.13, 3.51, 5.37 |
| Ti4 | ⁴⁹Ti | +14.05 ± 1.13 | 2.24, 1.83, 2.82 |
| Ti5 | ⁴⁹Ti | +15.45 ± 0.84 | 2.34, 2.01, 3.12 |
| Ti6 | ⁴⁹Ti | +10.43 ± 1.04 | 1.14, 1.39, 2.19 |

## K2Ti3Al4SN8, polymorph F3, ordering F3-4

Within 0.02 Å its space group is P1, and its cell of 36 atoms has these vectors in Å, which fix x, y and z: a₁ = (3.1402, -0.0004, 0.0001); a₂ = (0.0006, 5.2642, -0.0009); a₃ = (1.5694, 1.2125, 29.9627). Each atom's number in VASP's tables for this cell (a supercell has its own), its site and its fractional coordinates are:

```
  1 N1    0.68022 0.44925 0.61286
  2 N2    0.14373 0.26912 0.68656
  3 N3    0.60587 0.09007 0.76052
  4 N4    0.06423 0.22827 0.84384
  5 N5    0.52262 0.04877 0.92718
  6 N6    0.98142 0.18963 0.00980
  7 N7    0.43882 0.00364 0.09550
  8 N8    0.81313 0.97569 0.35574
  9 N9    0.18082 0.94520 0.61188
 10 N10   0.64259 0.77074 0.68694
 11 N11   0.10601 0.58876 0.76060
 12 N12   0.56429 0.72821 0.84374
 13 N13   0.02250 0.54955 0.92744
 14 N14   0.48076 0.69001 0.01120
 15 N15   0.93948 0.50570 0.09413
 16 N16   0.31285 0.48057 0.35647
 17 Al1   0.57470 0.07041 0.82290
 18 Al2   0.03302 0.21694 0.90638
 19 Al3   0.49153 0.02879 0.98954
 20 Al4   0.07469 0.57022 0.82296
 21 Al5   0.53309 0.71610 0.90626
 22 Al6   0.99124 0.53521 0.99019
 23 Al7   0.44901 0.67245 0.07497
 24 Al8   0.30229 0.81550 0.37739
 25 S1    0.86175 0.33539 0.25731
 26 S2    0.26376 0.79803 0.45328
 27 K1    0.77017 0.30037 0.44106
 28 K2    0.40274 0.35509 0.17189
 29 K3    0.71736 0.78700 0.54165
 30 K4    0.35436 0.83067 0.27316
 31 Ti1   0.66663 0.10263 0.63942
 32 Ti2   0.62161 0.44418 0.72827
 33 Ti3   0.94885 0.17268 0.07543
 34 Ti4   0.82350 0.31607 0.33504
 35 Ti5   0.16628 0.59862 0.64108
 36 Ti6   0.12326 0.94493 0.72749
```

| Site | Atoms in the cell | Neighbours (within 1.2 times either atom's nearest, as they are or scaled by covalent radii, with no atom but hydrogen between; a cation among anions lists only those) |
| --- | --- | --- |
| N1 | 1 | 3 Ti at 1.96 Å; 1 K at 2.72 Å |
| N2 | 1 | 6 Ti at 2.06–2.31 Å |
| N3 | 1 | 1 Al at 1.87 Å; 3 Ti at 2.02–2.07 Å |
| N4 | 1 | 4 Al at 1.87–1.90 Å |
| N5 | 1 | 4 Al at 1.87–1.90 Å |
| N6 | 1 | 3 Al at 1.89–1.90 Å; 1 Ti at 1.97 Å |
| N7 | 1 | 1 Al at 1.87 Å; 2 Ti at 1.89 Å; 1 K at 3.00 Å |
| N8 | 1 | 1 Ti at 1.87 Å; 2 Al at 1.89 Å; 3 K at 3.05–3.13 Å |
| N9 | 1 | 3 Ti at 1.97–1.99 Å; 2 K at 2.78–2.78 Å |
| N10 | 1 | 6 Ti at 2.08–2.30 Å |
| N11 | 1 | 1 Al at 1.87 Å; 3 Ti at 2.01–2.09 Å |
| N12 | 1 | 4 Al at 1.87–1.89 Å |
| N13 | 1 | 4 Al at 1.88–1.90 Å |
| N14 | 1 | 4 Al at 1.87–1.91 Å |
| N15 | 1 | 1 Ti at 1.86 Å; 2 Al at 1.88 Å; 2 K at 2.89–2.90 Å |
| N16 | 1 | 1 Al at 1.90 Å; 2 Ti at 1.92 Å; 3 K at 3.04–3.10 Å |
| Al1 | 1 | 4 N at 1.87–1.90 Å |
| Al2 | 1 | 4 N at 1.87–1.90 Å |
| Al3 | 1 | 4 N at 1.87–1.90 Å |
| Al4 | 1 | 4 N at 1.87–1.89 Å |
| Al5 | 1 | 4 N at 1.87–1.90 Å |
| Al6 | 1 | 4 N at 1.88–1.89 Å |
| Al7 | 1 | 4 N at 1.87–1.91 Å |
| Al8 | 1 | 3 N at 1.89–1.90 Å; 1 S at 2.27 Å |
| S1 | 1 | 1 Ti at 2.33 Å; 6 K at 3.00–3.11 Å |
| S2 | 1 | 1 Al at 2.27 Å; 6 K at 3.08–3.09 Å |
| K1 | 1 | 4 S at 3.08–3.09 Å; 3 N at 3.10–3.13 Å |
| K2 | 1 | 3 N at 2.89–3.00 Å; 2 S at 3.00–3.01 Å |
| K3 | 1 | 3 N at 2.72–2.78 Å; 2 S at 3.08–3.08 Å |
| K4 | 1 | 3 N at 3.04–3.06 Å; 4 S at 3.10–3.11 Å |
| Ti1 | 1 | 6 N at 1.96–2.31 Å |
| Ti2 | 1 | 6 N at 2.01–2.23 Å |
| Ti3 | 1 | 4 N at 1.86–1.97 Å |
| Ti4 | 1 | 3 N at 1.87–1.92 Å; 1 S at 2.33 Å |
| Ti5 | 1 | 6 N at 1.96–2.30 Å |
| Ti6 | 1 | 6 N at 2.02–2.21 Å |

The main run is in r²SCAN, on a 13×8×2 mesh of k-points. Its settings, its last cycles and its gradients are:

```
ENCUT = 600
LASPH = True
EDIFF = 7.2e-06
ISMEAR = 0
SIGMA = 0.1
METAGGA = R2SCAN
LEFG = True

       N       E                     dE             d eps       ncg     rms          rms(c)
DAV:  13    -0.395384680702E+03   -0.52702E-04   -0.24242E-04 50168   0.955E-02    0.318E-02
DAV:  14    -0.395384662420E+03    0.18282E-04   -0.63891E-05 45944   0.520E-02    0.175E-02
DAV:  15    -0.395384656721E+03    0.56989E-05   -0.14121E-05 33144   0.317E-02
   1 F= -.39538466E+03 E0= -.39537757E+03  d E =-.141641E-01

Electric field gradients (V/A^2)
---------------------------------------------------------------------
 ion       V_xx      V_yy      V_zz      V_xy      V_xz      V_yz
---------------------------------------------------------------------
   1     -10.418   -10.327    20.745     0.028     0.049    -1.064
   2      14.487     1.227   -15.714    -0.062    -0.075     7.837
   3      -1.781     1.080     0.701    -0.133    -0.143    -0.177
   4       2.725    -4.167     1.442    -0.004     0.004    -0.128
   5       3.114    -4.033     0.918    -0.000     0.009    -0.420
   6       6.673    -1.864    -4.809    -0.005     0.010     0.749
   7     -17.379     0.027    17.352     0.003    -0.004     3.973
   8       3.814   -10.923     7.110     0.001    -0.008     8.558
   9      -8.359    -9.456    17.815    -0.101    -0.124    -0.393
  10      12.838     3.116   -15.954     0.029    -0.009     3.245
  11      -2.730     1.926     0.804     0.077     0.067    -0.075
  12       2.799    -4.183     1.384    -0.010    -0.000    -0.749
  13       2.577    -4.336     1.759     0.000     0.014     0.658
  14       2.437    -4.085     1.648    -0.006     0.024    -0.771
  15       8.579   -12.612     4.033    -0.020     0.068    -6.346
  16     -14.153     0.499    13.654     0.002     0.010    -5.357
  17      -1.785    -0.635     2.420    -0.006    -0.006     2.457
  18       1.599     2.609    -4.209    -0.001    -0.008    -2.442
  19       5.755     0.393    -6.148     0.016    -0.003     5.929
  20      -1.922    -0.652     2.574    -0.003     0.008     2.305
  21       1.337     3.158    -4.495    -0.002    -0.004    -1.994
  22      -2.955     5.424    -2.469     0.011    -0.004    -1.075
  23      -5.317     0.103     5.214    -0.029     0.000    -1.068
  24     -11.842     2.017     9.825     0.008     0.029     0.184
  25     -62.892    23.528    39.364     0.049     0.197    -3.208
  26     -28.363   -19.627    47.990     0.016    -0.241    -1.029
  27      23.011   -51.471    28.460    -0.001    -0.037    -0.754
  28      24.750    33.165   -57.915    -0.131     0.341     0.607
  29      29.722    24.725   -54.447    -0.116    -0.269    -0.266
  30      24.180   -45.831    21.652    -0.004     0.026     0.032
  31     -14.808   -28.224    43.033    -0.110     0.027    15.294
  32      -4.402   -14.539    18.941    -0.173    -0.226    20.812
  33     -10.245    -2.010    12.254     0.017    -0.063     3.988
  34      -7.981   -12.041    20.023     0.007    -0.097    10.289
  35     -16.029   -20.704    36.733    -0.136    -0.218    18.498
  36      -2.455   -12.671    15.127    -0.100    -0.069    18.054
```

For an error bar it is repeated in LAK, on a 13×8×2 mesh of k-points. Its settings, its last cycles and its gradients are:

```
ENCUT = 600
LASPH = True
EDIFF = 7.2e-06
ISMEAR = 0
SIGMA = 0.1
METAGGA = LAK
LEFG = True

       N       E                     dE             d eps       ncg     rms          rms(c)
DAV:  16    -0.233963297049E+03    0.12501E-03   -0.20049E-04 51384   0.977E-02    0.260E-02
DAV:  17    -0.233963274583E+03    0.22466E-04   -0.13987E-04 47944   0.920E-02    0.197E-02
DAV:  18    -0.233963269339E+03    0.52443E-05   -0.61478E-05 44624   0.410E-02
   1 F= -.23396327E+03 E0= -.23395634E+03  d E =-.138493E-01

Electric field gradients (V/A^2)
---------------------------------------------------------------------
 ion       V_xx      V_yy      V_zz      V_xy      V_xz      V_yz
---------------------------------------------------------------------
   1      -9.997   -10.566    20.563     0.023     0.043    -0.450
   2      13.938     1.637   -15.575    -0.054    -0.067     7.183
   3      -1.872     0.201     1.671    -0.113    -0.125    -0.211
   4       2.831    -4.076     1.245    -0.006     0.003    -0.137
   5       3.069    -3.994     0.925     0.001     0.008    -0.427
   6       6.773    -1.734    -5.039    -0.003     0.014     0.608
   7     -15.975    -0.529    16.504     0.006    -0.009     3.429
   8       3.931    -9.273     5.342    -0.001    -0.009     6.825
   9      -8.102    -9.431    17.532    -0.089    -0.113    -1.122
  10      12.510     3.351   -15.860     0.032    -0.012     2.923
  11      -2.584     0.893     1.690     0.069     0.050    -0.041
  12       2.902    -4.088     1.186    -0.012    -0.002    -0.759
  13       2.647    -4.376     1.729     0.002     0.014     0.766
  14       2.571    -4.056     1.485    -0.002     0.026    -0.862
  15       8.278   -11.111     2.832    -0.018     0.067    -5.245
  16     -12.252     0.641    11.611    -0.004     0.003    -3.815
  17      -1.868    -0.712     2.579    -0.007    -0.005     2.486
  18       1.522     2.551    -4.074    -0.001    -0.008    -2.453
  19       5.695     0.392    -6.087     0.018    -0.003     5.908
  20      -2.009    -0.732     2.741    -0.004     0.009     2.333
  21       1.246     3.107    -4.353    -0.001    -0.004    -2.006
  22      -3.056     5.370    -2.313     0.013    -0.003    -1.056
  23      -5.537    -0.134     5.671    -0.029    -0.000    -1.040
  24     -11.872     1.988     9.885     0.008     0.030     0.247
  25     -70.140    27.234    42.907     0.047     0.216    -2.738
  26     -37.401   -15.292    52.693     0.016    -0.260    -1.172
  27      22.838   -51.236    28.398    -0.001    -0.039    -0.766
  28      24.677    32.185   -56.862    -0.134     0.360     0.956
  29      29.924    24.154   -54.078    -0.118    -0.286    -0.225
  30      24.180   -45.528    21.348    -0.004     0.031     0.099
  31     -15.177   -28.771    43.948    -0.099     0.048    15.733
  32      -5.011   -15.810    20.821    -0.189    -0.255    21.384
  33     -10.102    -0.627    10.730     0.026    -0.061     4.263
  34      -7.097   -10.769    17.866    -0.005    -0.101     9.718
  35     -16.135   -21.614    37.749    -0.151    -0.238    19.234
  36      -3.173   -14.023    17.196    -0.080    -0.034    18.520
```

At Ti1, atom 31 of the table, the tensor's principal values are -14.81, -31.37 and 46.18 V/Å². As 1 V/Å² is 10²⁰ V/m², Vzz = 4.618×10²¹ V/m², and η = |-1.481 − (-3.137)|/4.618 = 0.36. Its coupling is C_Q = eQVzz/h = 0.02418 × (247) × (4.618) = 27.579 MHz.

| Site | Atoms | Vzz (10²¹ V/m²) | η |
| --- | --- | --- | --- |
| N1 | 1 | +2.078 ± 0.021 | 0.00 ± 0.02 |
| N2 | 1 | -1.878 ± 0.060 | 0.54 ± 0.01 |
| N3 | 1 | -0.180 ± 0.009 | 0.28 ± 0.53 |
| N4 | 1 | -0.417 ± 0.009 | 0.31 ± 0.08 |
| N5 | 1 | -0.407 ± 0.004 | 0.53 ± 0.01 |
| N6 | 1 | +0.667 ± 0.010 | 0.50 ± 0.02 |
| N7 | 1 | +1.822 ± 0.105 | 0.91 ± 0.05 |
| N8 | 1 | -1.434 ± 0.237 | 0.47 ± 0.13 |
| N9 | 1 | +1.782 ± 0.024 | 0.06 ± 0.02 |
| N10 | 1 | -1.649 ± 0.020 | 0.56 ± 0.02 |
| N11 | 1 | -0.273 ± 0.015 | 0.41 ± 0.10 |
| N12 | 1 | -0.428 ± 0.009 | 0.31 ± 0.08 |
| N13 | 1 | -0.441 ± 0.006 | 0.17 ± 0.01 |
| N14 | 1 | -0.419 ± <0.001 | 0.16 ± 0.06 |
| N15 | 1 | -1.476 ± 0.189 | 0.16 ± 0.12 |
| N16 | 1 | +1.556 ± 0.275 | 0.82 ± 0.09 |
| Al1 | 1 | +0.379 ± 0.013 | 0.06 ± 0.01 |
| Al2 | 1 | -0.499 ± 0.011 | 0.36 ± 0.02 |
| Al3 | 1 | -0.965 ± 0.006 | 0.19 ± <0.01 |
| Al4 | 1 | +0.377 ± 0.014 | 0.02 ± 0.01 |
| Al5 | 1 | -0.498 ± 0.013 | 0.46 ± 0.02 |
| Al6 | 1 | +0.557 ± 0.006 | 0.06 ± 0.05 |
| Al7 | 1 | +0.543 ± 0.042 | 0.96 ± 0.07 |
| Al8 | 1 | -1.184 ± 0.003 | 0.66 ± 0.01 |
| S1 | 1 | -6.289 ± 0.725 | 0.27 ± 0.03 |
| S2 | 1 | +4.801 ± 0.471 | 0.18 ± 0.24 |
| K1 | 1 | -5.148 ± 0.023 | 0.11 ± <0.01 |
| K2 | 1 | -5.792 ± 0.105 | 0.15 ± 0.01 |
| K3 | 1 | -5.445 ± 0.037 | 0.09 ± 0.01 |
| K4 | 1 | -4.583 ± 0.030 | 0.06 ± 0.01 |
| Ti1 | 1 | +4.618 ± 0.103 | 0.36 ± <0.01 |
| Ti2 | 1 | +2.891 ± 0.175 | 0.70 ± 0.02 |
| Ti3 | 1 | +1.329 ± 0.114 | 0.54 ± 0.12 |
| Ti4 | 1 | +2.304 ± 0.219 | 0.31 ± 0.01 |
| Ti5 | 1 | +4.218 ± 0.126 | 0.24 ± 0.02 |
| Ti6 | 1 | +2.401 ± 0.179 | 0.80 ± 0.04 |

| Site | Nucleus | C_Q (MHz) | Lines with no applied or hyperfine field (MHz) |
| --- | --- | --- | --- |
| N1 | ¹⁴N | +1.03 ± 0.01 | 0.77, 0.77 |
| N2 | ¹⁴N | -0.928 ± 0.030 | 0.570, 0.822 |
| N3 | ¹⁴N | -0.089 ± 0.004 | 0.060, 0.073 |
| N4 | ¹⁴N | -0.206 ± 0.004 | 0.139, 0.170 |
| N5 | ¹⁴N | -0.201 ± 0.002 | 0.124, 0.178 |
| N6 | ¹⁴N | +0.330 ± 0.005 | 0.207, 0.288 |
| N7 | ¹⁴N | +0.900 ± 0.052 | 0.471, 0.880 |
| N8 | ¹⁴N | -0.709 ± 0.117 | 0.449, 0.614 |
| N9 | ¹⁴N | +0.881 ± 0.012 | 0.647, 0.674 |
| N10 | ¹⁴N | -0.815 ± 0.010 | 0.498, 0.725 |
| N11 | ¹⁴N | -0.135 ± 0.007 | 0.087, 0.115 |
| N12 | ¹⁴N | -0.212 ± 0.004 | 0.142, 0.175 |
| N13 | ¹⁴N | -0.218 ± 0.003 | 0.154, 0.173 |
| N14 | ¹⁴N | -0.207 ± <0.001 | 0.147, 0.164 |
| N15 | ¹⁴N | -0.729 ± 0.093 | 0.517, 0.577 |
| N16 | ¹⁴N | +0.769 ± 0.136 | 0.419, 0.734 |
| Al1 | ²⁷Al | +1.34 ± 0.05 | 0.20, 0.40 |
| Al2 | ²⁷Al | -1.77 ± 0.04 | 0.30, 0.52 |
| Al3 | ²⁷Al | -3.42 ± 0.02 | 0.53, 1.02 |
| Al4 | ²⁷Al | +1.34 ± 0.05 | 0.20, 0.40 |
| Al5 | ²⁷Al | -1.77 ± 0.04 | 0.32, 0.51 |
| Al6 | ²⁷Al | +1.97 ± 0.02 | 0.30, 0.59 |
| Al7 | ²⁷Al | +1.92 ± 0.15 | 0.50, 0.51 |
| Al8 | ²⁷Al | -4.20 ± 0.01 | 0.88, 1.17 |
| S1 | ³³S | +10.55 ± 1.22 | 5.34 |
| S2 | ³³S | -8.06 ± 0.79 | 4.05 |
| K1 | ³⁹K | -7.51 ± 0.03 | 3.76 |
| K2 | ³⁹K | -8.45 ± 0.15 | 4.24 |
| K3 | ³⁹K | -7.94 ± 0.05 | 3.98 |
| K4 | ³⁹K | -6.68 ± 0.04 | 3.34 |
| Ti1 | ⁴⁹Ti | +27.58 ± 0.61 | 2.72, 3.74, 5.83 |
| Ti2 | ⁴⁹Ti | +17.27 ± 1.05 | 2.54, 2.24, 3.51 |
| Ti3 | ⁴⁹Ti | +7.94 ± 0.68 | 0.99, 1.04, 1.65 |
| Ti4 | ⁴⁹Ti | +13.76 ± 1.31 | 1.27, 1.89, 2.92 |
| Ti5 | ⁴⁹Ti | +25.19 ± 0.75 | 2.14, 3.50, 5.37 |
| Ti6 | ⁴⁹Ti | +14.34 ± 1.07 | 2.32, 1.87, 2.87 |

## AlN, a competing phase

Within 0.02 Å its space group is P63mc, and its cell of 4 atoms has these vectors in Å, which fix x, y and z: a₁ = (3.1020, 0.0000, 0.0000); a₂ = (-1.5510, 2.6864, 0.0000); a₃ = (0.0000, 0.0000, 4.9678). Each atom's number in VASP's tables for this cell (a supercell has its own), its site and its fractional coordinates are:

```
  1 N1    0.66667 0.33333 0.88091
  2 N1    0.33333 0.66667 0.38091
  3 Al1   0.66667 0.33333 0.49909
  4 Al1   0.33333 0.66667 0.99909
```

| Site | Atoms in the cell | Neighbours (within 1.2 times either atom's nearest, as they are or scaled by covalent radii, with no atom but hydrogen between; a cation among anions lists only those) |
| --- | --- | --- |
| N1 | 2 | 4 Al at 1.88–1.90 Å |
| Al1 | 2 | 4 N at 1.88–1.90 Å |

The main run is in r²SCAN, on a 9×9×5 mesh of k-points. Its settings, its last cycles and its gradients are:

```
ENCUT = 600
LASPH = True
EDIFF = 8e-07
ISMEAR = 0
SIGMA = 0.03
METAGGA = R2SCAN
LEFG = True

       N       E                     dE             d eps       ncg     rms          rms(c)
DAV:   7    -0.384401771312E+02    0.36478E-05   -0.82456E-08  1184   0.209E-03    0.138E-03
DAV:   8    -0.384401779318E+02   -0.80055E-06   -0.40762E-09  1168   0.849E-04    0.854E-05
DAV:   9    -0.384401780683E+02   -0.13657E-06   -0.10126E-09   880   0.374E-04
   1 F= -.38440178E+02 E0= -.38440178E+02  d E =-.263402E-11

Electric field gradients (V/A^2)
---------------------------------------------------------------------
 ion       V_xx      V_yy      V_zz      V_xy      V_xz      V_yz
---------------------------------------------------------------------
   1       0.016     0.016    -0.032     0.000     0.000     0.000
   2       0.016     0.016    -0.032     0.000     0.000     0.000
   3      -2.582    -2.582     5.164     0.000    -0.000    -0.000
   4      -2.582    -2.582     5.164    -0.000    -0.000    -0.000
```

For an error bar it is repeated in LAK, on a 9×9×5 mesh of k-points. Its settings, its last cycles and its gradients are:

```
ENCUT = 600
LASPH = True
EDIFF = 8e-07
ISMEAR = 0
SIGMA = 0.03
METAGGA = LAK
LEFG = True

       N       E                     dE             d eps       ncg     rms          rms(c)
DAV:   6    -0.286574527555E+02   -0.34060E-04   -0.34552E-05  1968   0.542E-02    0.680E-03
DAV:   7    -0.286574561383E+02   -0.33827E-05   -0.76480E-06  1456   0.270E-02    0.151E-03
DAV:   8    -0.286574568085E+02   -0.67026E-06   -0.41384E-07  1728   0.618E-03
   1 F= -.28657457E+02 E0= -.28657457E+02  d E =-.289145E-25

Electric field gradients (V/A^2)
---------------------------------------------------------------------
 ion       V_xx      V_yy      V_zz      V_xy      V_xz      V_yz
---------------------------------------------------------------------
   1       0.113     0.113    -0.226     0.000     0.000     0.000
   2       0.113     0.113    -0.226     0.000     0.000     0.000
   3      -2.598    -2.598     5.196     0.000    -0.000    -0.000
   4      -2.598    -2.598     5.196    -0.000    -0.000    -0.000
```

At Al1, atom 3 of the table, the tensor's principal values are -2.58, -2.58 and 5.16 V/Å². As 1 V/Å² is 10²⁰ V/m², Vzz = 0.516×10²¹ V/m², and η = |-0.258 − (-0.258)|/0.516 = 0.00. Its coupling is C_Q = eQVzz/h = 0.02418 × (146.6) × (0.516) = 1.831 MHz.

| Site | Atoms | Vzz (10²¹ V/m²) | η |
| --- | --- | --- | --- |
| N1 | 2 | -0.003 ± 0.019 | none |
| Al1 | 2 | +0.516 ± 0.003 | 0.00 ± <0.01 |

| Site | Nucleus | C_Q (MHz) | Lines with no applied or hyperfine field (MHz) |
| --- | --- | --- | --- |
| Al1 | ²⁷Al | +1.83 ± 0.01 | 0.27, 0.55 |

## TiN, a competing phase

Within 0.02 Å its space group is Fm-3m, and its cell of 2 atoms has these vectors in Å, which fix x, y and z: a₁ = (0.0000, 2.1122, 2.1122); a₂ = (2.1122, 0.0000, 2.1122); a₃ = (2.1122, 2.1122, 0.0000). Each atom's number in VASP's tables for this cell (a supercell has its own), its site and its fractional coordinates are:

```
  1 N1    0.50000 0.50000 0.50000
  2 Ti1   0.00000 0.00000 0.00000
```

| Site | Atoms in the cell | Neighbours (within 1.2 times either atom's nearest, as they are or scaled by covalent radii, with no atom but hydrogen between; a cation among anions lists only those) |
| --- | --- | --- |
| N1 | 1 | 6 Ti at 2.11 Å |
| Ti1 | 1 | 6 N at 2.11 Å |

The main run is in r²SCAN, on a 17×17×17 mesh of k-points. Its settings, its last cycles and its gradients are:

```
ENCUT = 600
LASPH = True
EDIFF = 4e-07
ISMEAR = 0
SIGMA = 0.1
METAGGA = R2SCAN
LEFG = True

       N       E                     dE             d eps       ncg     rms          rms(c)
DAV:   6    -0.282810098459E+02   -0.41800E-05   -0.10830E-05  8032   0.497E-02    0.241E-03
DAV:   7    -0.282810094169E+02    0.42893E-06   -0.11579E-06  6768   0.262E-02    0.217E-03
DAV:   8    -0.282810096271E+02   -0.21010E-06   -0.33166E-07  4376   0.186E-02
   1 F= -.28281010E+02 E0= -.28279097E+02  d E =-.382433E-02

Electric field gradients (V/A^2)
---------------------------------------------------------------------
 ion       V_xx      V_yy      V_zz      V_xy      V_xz      V_yz
---------------------------------------------------------------------
   1       0.000     0.000    -0.000     0.001     0.001     0.001
   2      -0.000    -0.000     0.000    -0.004    -0.004    -0.004
```

For an error bar it is repeated in LAK, on a 17×17×17 mesh of k-points. Its settings, its last cycles and its gradients are:

```
ENCUT = 600
LASPH = True
EDIFF = 4e-07
ISMEAR = 0
SIGMA = 0.1
METAGGA = LAK
LEFG = True

       N       E                     dE             d eps       ncg     rms          rms(c)
DAV:   5    -0.154981620586E+02   -0.14107E-03   -0.95951E-05  7648   0.116E-01    0.244E-02
DAV:   6    -0.154982028768E+02   -0.40818E-04   -0.34571E-05  8488   0.124E-01    0.447E-03
DAV:   7    -0.154982032012E+02   -0.32444E-06   -0.36565E-06  8408   0.335E-02
   1 F= -.15498203E+02 E0= -.15496306E+02  d E =-.379440E-02

Electric field gradients (V/A^2)
---------------------------------------------------------------------
 ion       V_xx      V_yy      V_zz      V_xy      V_xz      V_yz
---------------------------------------------------------------------
   1       0.000     0.000    -0.000     0.001     0.001     0.001
   2      -0.000    -0.000     0.000    -0.005    -0.005    -0.005
```

Every gradient is under 0.005×10²¹ V/m², which is the numerical noise.

| Site | Atoms | Vzz (10²¹ V/m²) | η |
| --- | --- | --- | --- |
| N1 | 1 | +0.000 ± <0.001 | none |
| Ti1 | 1 | -0.001 ± <0.001 | none |

## K2S, a competing phase

Within 0.02 Å its space group is Fm-3m, and its cell of 3 atoms has these vectors in Å, which fix x, y and z: a₁ = (0.0000, 3.6767, 3.6767); a₂ = (3.6767, 0.0000, 3.6767); a₃ = (3.6767, 3.6767, 0.0000). Each atom's number in VASP's tables for this cell (a supercell has its own), its site and its fractional coordinates are:

```
  1 S1    0.50000 0.50000 0.50000
  2 K1    0.25000 0.25000 0.25000
  3 K1    0.75000 0.75000 0.75000
```

| Site | Atoms in the cell | Neighbours (within 1.2 times either atom's nearest, as they are or scaled by covalent radii, with no atom but hydrogen between; a cation among anions lists only those) |
| --- | --- | --- |
| S1 | 1 | 8 K at 3.18 Å |
| K1 | 2 | 4 S at 3.18 Å |

The main run is in r²SCAN, on a 6×6×6 mesh of k-points. Its settings, its last cycles and its gradients are:

```
ENCUT = 600
LASPH = True
EDIFF = 6e-07
ISMEAR = 0
SIGMA = 0.03
METAGGA = R2SCAN
LEFG = True

       N       E                     dE             d eps       ncg     rms          rms(c)
DAV:   7    -0.287235456397E+02   -0.43867E-05   -0.42334E-06  1360   0.923E-03    0.811E-03
DAV:   8    -0.287235443505E+02    0.12892E-05   -0.49033E-07  1152   0.421E-03    0.354E-03
DAV:   9    -0.287235447878E+02   -0.43725E-06   -0.10385E-07   880   0.202E-03
   1 F= -.28723545E+02 E0= -.28723545E+02  d E =-.100446E-38

Electric field gradients (V/A^2)
---------------------------------------------------------------------
 ion       V_xx      V_yy      V_zz      V_xy      V_xz      V_yz
---------------------------------------------------------------------
   1      -0.000    -0.000     0.000    -0.000    -0.000    -0.000
   2       0.000     0.000    -0.000     0.000     0.000     0.000
   3       0.000     0.000    -0.000     0.000     0.000     0.000
```

For an error bar it is repeated in LAK, on a 6×6×6 mesh of k-points. Its settings, its last cycles and its gradients are:

```
ENCUT = 600
LASPH = True
EDIFF = 6e-07
ISMEAR = 0
SIGMA = 0.03
METAGGA = LAK
LEFG = True

       N       E                     dE             d eps       ncg     rms          rms(c)
DAV:   7    -0.632229248222E+01    0.49944E-05   -0.42614E-05  1328   0.220E-02    0.980E-03
DAV:   8    -0.632229155257E+01    0.92965E-06   -0.38538E-06  1072   0.891E-03    0.463E-03
DAV:   9    -0.632229172464E+01   -0.17206E-06   -0.17425E-07  1184   0.267E-03
   1 F= -.63222917E+01 E0= -.63222917E+01  d E =-.184746E-35

Electric field gradients (V/A^2)
---------------------------------------------------------------------
 ion       V_xx      V_yy      V_zz      V_xy      V_xz      V_yz
---------------------------------------------------------------------
   1      -0.000    -0.000     0.000    -0.000    -0.000    -0.000
   2       0.000     0.000    -0.000     0.000     0.000     0.000
   3       0.000     0.000    -0.000     0.000     0.000     0.000
```

Every gradient is under 0.005×10²¹ V/m², which is the numerical noise.

| Site | Atoms | Vzz (10²¹ V/m²) | η |
| --- | --- | --- | --- |
| S1 | 1 | +0.000 ± <0.001 | none |
| K1 | 2 | +0.000 ± <0.001 | none |

## N2, a competing phase

Within 0.02 Å its space group is Pa-3, and its cell of 8 atoms has these vectors in Å, which fix x, y and z: a₁ = (5.4838, 0.0000, 0.0000); a₂ = (0.0000, 5.4838, 0.0000); a₃ = (0.0000, 0.0000, 5.4838). Each atom's number in VASP's tables for this cell (a supercell has its own), its site and its fractional coordinates are:

```
  1 N1    0.55774 0.55774 0.55774
  2 N1    0.94226 0.44226 0.05774
  3 N1    0.05774 0.94226 0.44226
  4 N1    0.44226 0.05774 0.94226
  5 N1    0.44226 0.44226 0.44226
  6 N1    0.05774 0.55774 0.94226
  7 N1    0.94226 0.05774 0.55774
  8 N1    0.55774 0.94226 0.05774
```

| Site | Atoms in the cell | Neighbours (within 1.2 times either atom's nearest, as they are or scaled by covalent radii, with no atom but hydrogen between; a cation among anions lists only those) |
| --- | --- | --- |
| N1 | 8 | 1 N at 1.10 Å |

The main run is in r²SCAN, on a 4×4×4 mesh of k-points. Its settings, its last cycles and its gradients are:

```
ENCUT = 600
LASPH = True
EDIFF = 1.6e-06
ISMEAR = 0
SIGMA = 0.03
METAGGA = R2SCAN
LEFG = True

       N       E                     dE             d eps       ncg     rms          rms(c)
DAV:   5    -0.736836489160E+02   -0.21801E-04   -0.29487E-05   852   0.463E-02    0.588E-03
DAV:   6    -0.736836540751E+02   -0.51591E-05   -0.44444E-06   704   0.229E-02    0.279E-03
DAV:   7    -0.736836543294E+02   -0.25437E-06   -0.30195E-07   388   0.836E-03
   1 F= -.73683654E+02 E0= -.73683654E+02  d E =-.111967E-10

Electric field gradients (V/A^2)
---------------------------------------------------------------------
 ion       V_xx      V_yy      V_zz      V_xy      V_xz      V_yz
---------------------------------------------------------------------
   1       0.000    -0.000    -0.000   -56.910   -56.910   -56.910
   2      -0.000     0.000    -0.000   -56.910    56.910    56.910
   3      -0.000     0.000    -0.000    56.910    56.910   -56.910
   4      -0.000    -0.000     0.000    56.910   -56.910    56.910
   5       0.000    -0.000    -0.000   -56.910   -56.910   -56.910
   6      -0.000    -0.000     0.000   -56.910    56.910    56.910
   7      -0.000     0.000    -0.000    56.910    56.910   -56.910
   8      -0.000     0.000    -0.000    56.910   -56.910    56.910
```

For an error bar it is repeated in LAK, on a 4×4×4 mesh of k-points. Its settings, its last cycles and its gradients are:

```
ENCUT = 600
LASPH = True
EDIFF = 1.6e-06
ISMEAR = 0
SIGMA = 0.03
METAGGA = LAK
LEFG = True

       N       E                     dE             d eps       ncg     rms          rms(c)
DAV:   5    -0.672360945390E+02   -0.81729E-04   -0.66554E-04   776   0.253E-01    0.107E-02
DAV:   6    -0.672360927263E+02    0.18127E-05   -0.23121E-05   888   0.495E-02    0.666E-03
DAV:   7    -0.672360926546E+02    0.71664E-07   -0.36380E-06   648   0.187E-02
   1 F= -.67236093E+02 E0= -.67236093E+02  d E =-.365742E-11

Electric field gradients (V/A^2)
---------------------------------------------------------------------
 ion       V_xx      V_yy      V_zz      V_xy      V_xz      V_yz
---------------------------------------------------------------------
   1       0.000    -0.000    -0.000   -55.365   -55.365   -55.365
   2      -0.000     0.000     0.000   -55.365    55.365    55.365
   3      -0.000     0.000     0.000    55.365    55.365   -55.365
   4      -0.000    -0.000     0.000    55.365   -55.365    55.365
   5       0.000    -0.000     0.000   -55.365   -55.365   -55.365
   6      -0.000    -0.000     0.000   -55.365    55.365    55.365
   7      -0.000     0.000    -0.000    55.365    55.365   -55.365
   8       0.000     0.000    -0.000    55.365   -55.365    55.365
```

At N1, atom 1 of the table, the tensor's principal values are 56.91, 56.91 and -113.82 V/Å². As 1 V/Å² is 10²⁰ V/m², Vzz = -11.382×10²¹ V/m², and η = |5.691 − (5.691)|/11.382 = 0.00. Its coupling is C_Q = eQVzz/h = 0.02418 × (20.44) × (-11.382) = -5.625 MHz.

| Site | Atoms | Vzz (10²¹ V/m²) | η |
| --- | --- | --- | --- |
| N1 | 8 | -11.382 ± 0.309 | 0.00 ± <0.01 |

| Site | Nucleus | C_Q (MHz) | Lines with no applied or hyperfine field (MHz) |
| --- | --- | --- | --- |
| N1 | ¹⁴N | -5.63 ± 0.15 | 4.22, 4.22 |

## Pictures

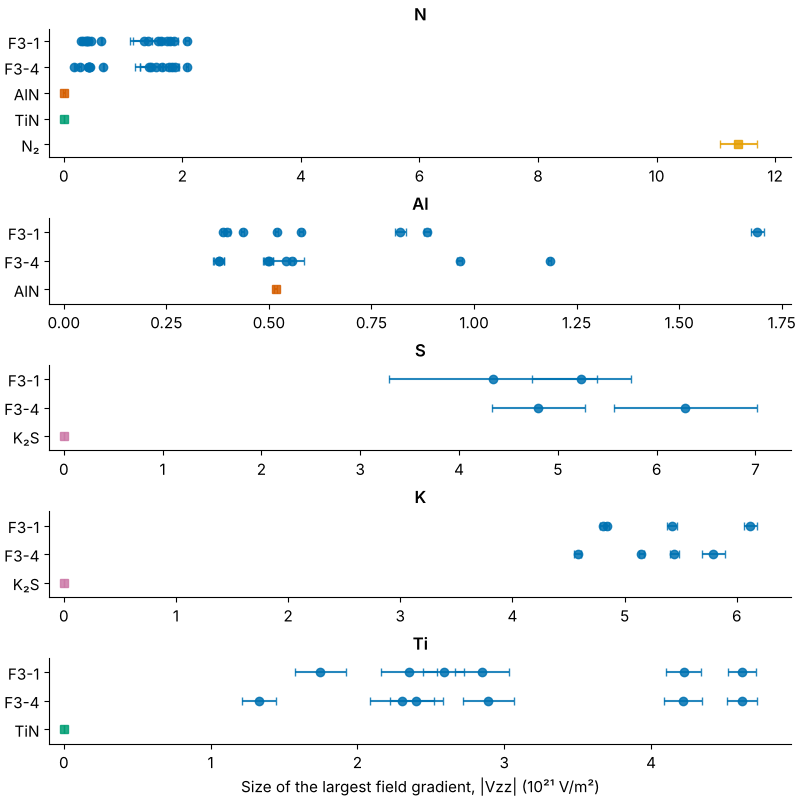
The size of the largest principal field gradient, |Vzz|, at each site of K2Ti3Al4SN8 (F3), as circles, and of its competing phases, as squares, in VASP's r²SCAN. A bar is the change to LAK. Each element has its own scale.

## Wall times

Each is the whole time from the start to the converged result. Like runs can differ several times over from one machine to another.

```
VASP, r²SCAN, field gradients, K2Ti3Al4SN8 (F3-1), 36 atoms, 600 eV, 13×8×2 k-points: 69.0 min on 60 virtual CPU cores (AMD EPYC)
VASP, LAK, field gradients, K2Ti3Al4SN8 (F3-1), 36 atoms, 600 eV, 13×8×2 k-points: 294.8 min on 16 virtual CPU cores (AMD EPYC)
VASP, r²SCAN, field gradients, K2Ti3Al4SN8 (F3-4), 36 atoms, 600 eV, 13×8×2 k-points: 79.5 min on 16 virtual CPU cores (AMD EPYC)
VASP, LAK, field gradients, K2Ti3Al4SN8 (F3-4), 36 atoms, 600 eV, 13×8×2 k-points: 94.7 min on 16 virtual CPU cores (Intel(R) Xeon(R) Processor)
VASP, r²SCAN, field gradients, AlN, 4 atoms, 600 eV, 9×9×5 k-points: 0.25 min on 16 virtual CPU cores (AMD EPYC)
VASP, LAK, field gradients, AlN, 4 atoms, 600 eV, 9×9×5 k-points: 0.47 min on 16 virtual CPU cores (AMD EPYC)
VASP, r²SCAN, field gradients, TiN, 2 atoms, 600 eV, 17×17×17 k-points: 0.32 min on 16 virtual CPU cores (AMD EPYC)
VASP, LAK, field gradients, TiN, 2 atoms, 600 eV, 17×17×17 k-points: 0.33 min on 16 virtual CPU cores (Intel(R) Xeon(R) Processor)
VASP, r²SCAN, field gradients, K2S, 3 atoms, 600 eV, 6×6×6 k-points: 0.23 min on 16 virtual CPU cores (AMD EPYC)
VASP, LAK, field gradients, K2S, 3 atoms, 600 eV, 6×6×6 k-points: 0.17 min on 16 virtual CPU cores (AMD EPYC)
VASP, r²SCAN, field gradients, N2, 8 atoms, 600 eV, 4×4×4 k-points: 0.23 min on 16 virtual CPU cores (AMD EPYC)
VASP, LAK, field gradients, N2, 8 atoms, 600 eV, 4×4×4 k-points: 0.50 min on 16 virtual CPU cores (AMD EPYC)
```

## Warnings and later runs

These are from the report's output for this calculation, and apply here too.

Warning: VASP freezes the atoms' inner shells, so their response is missing from its field gradients, and from their ±. In tests with a second program, our DFT code, freezing them usually left the gradients too small at Al, often by more than such a ±. Any quadrupole coupling, splitting or resonance there would share that error.

Further known sources of error: the PAW files or their frozen cores.
